# Thermoelectric transport: K2NaCa6Ta6Tl2CuO24, polymorph S2

The bands are VASP's, in r²SCAN, with a Hubbard U where the polymorph has one.

The nominal charges in K2NaCa6Ta6Tl2CuO24 are K +1, Na +1, Ca +2, Ta +5, Tl +1, Cu +1 and O -2.

## Thermoelectric transport in K2NaCa6Ta6Tl2CuO24 (S2)

The values are those of state S2, which stands for the polymorph. The bands, and any rates of scattering, are those of the calculation of the carriers.

### From the bands alone

The Seebeck coefficient S is the mean entropy that a carrier takes with it, over its charge. It depends on how the time between collisions changes with energy, and not on its size, so with few carriers, all of one kind, the bands nearly settle it. Rigid bands are filled to each doping. Two simple models show how much it hangs on the scattering: one time for all carriers, and a rate in proportion to the density of states, as sound waves give. σ/τ is the conductivity for each second of that one time. A mean S is tr(σS)/tr σ, in which each direction counts by its conductivity, so off-diagonal terms can put it outside the three entries shown. The second model's rate can turn the sign of S, which is that model's doing and no prediction. Where heat excites about as many carriers as the doping gives, electrons and holes cancel in S, which then hangs on the gap and on the ratio of their times.

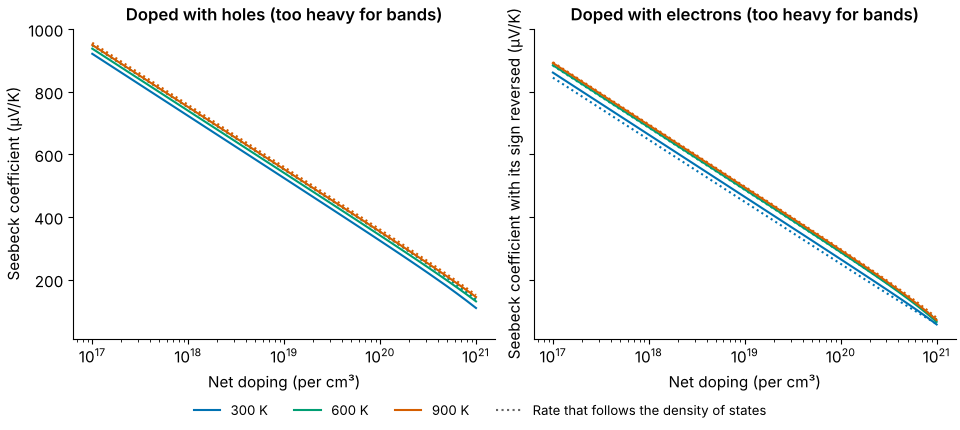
The Seebeck coefficient of K2NaCa6Ta6Tl2CuO24 (S2) from its bands alone, for grains side by side. Solid lines give every carrier the same time between collisions, and dotted ones a rate of scattering in proportion to the density of states. Where the carriers are too heavy for bands, the values are only formal.

With holes, which are too heavy for band transport, so that these are formal values, BoltzTraP2's sums give the following, with S in μV/K:

| T (K) | Net doping per cm³ | Fermi level into the band (eV) | S xx | S yy | S zz | Mean S | Mean S in the second model | σ/τ (S/(m s)) |
| --- | --- | --- | --- | --- | --- | --- | --- | --- |
| 300 | 10¹⁷ | −0.255 | +923 | +939 | +913 | +921 | +949 | 6.61×10¹³ |
| 300 | 3×10¹⁷ | −0.226 | +828 | +845 | +818 | +827 | +854 | 1.98×10¹⁴ |
| 300 | 10¹⁸ | −0.195 | +724 | +741 | +714 | +723 | +751 | 6.60×10¹⁴ |
| 300 | 3×10¹⁸ | −0.167 | +629 | +646 | +620 | +628 | +656 | 1.98×10¹⁵ |
| 300 | 10¹⁹ | −0.136 | +526 | +542 | +516 | +524 | +552 | 6.59×10¹⁵ |
| 300 | 3×10¹⁹ | −0.107 | +431 | +447 | +421 | +429 | +457 | 1.97×10¹⁶ |
| 300 | 10²⁰ | −0.075 | +325 | +343 | +315 | +324 | +352 | 6.47×10¹⁶ |
| 300 | 3×10²⁰ | −0.045 | +227 | +245 | +217 | +226 | +254 | 1.86×10¹⁷ |
| 300 | 10²¹ | −0.007 | +109 | +131 | +97 | +110 | +136 | 5.20×10¹⁷ |
| 600 | 10¹⁷ | −0.533 | +939 | +953 | +927 | +938 | +949 | 3.39×10¹³ |
| 600 | 3×10¹⁷ | −0.476 | +844 | +858 | +832 | +843 | +854 | 1.02×10¹⁴ |
| 600 | 10¹⁸ | −0.414 | +740 | +754 | +729 | +739 | +750 | 3.39×10¹⁴ |
| 600 | 3×10¹⁸ | −0.357 | +646 | +660 | +634 | +645 | +655 | 1.02×10¹⁵ |
| 600 | 10¹⁹ | −0.295 | +542 | +556 | +530 | +541 | +552 | 3.38×10¹⁵ |
| 600 | 3×10¹⁹ | −0.238 | +447 | +461 | +435 | +446 | +457 | 1.01×10¹⁶ |
| 600 | 10²⁰ | −0.175 | +342 | +356 | +330 | +341 | +352 | 3.32×10¹⁶ |
| 600 | 3×10²⁰ | −0.116 | +245 | +259 | +233 | +244 | +254 | 9.56×10¹⁶ |
| 600 | 10²¹ | −0.045 | +132 | +147 | +117 | +131 | +139 | 2.73×10¹⁷ |
| 900 | 10¹⁷ | −0.819 | +951 | +961 | +942 | +950 | +957 | 2.17×10¹³ |
| 900 | 3×10¹⁷ | −0.734 | +856 | +866 | +847 | +855 | +862 | 6.50×10¹³ |
| 900 | 10¹⁸ | −0.640 | +753 | +763 | +743 | +751 | +758 | 2.17×10¹⁴ |
| 900 | 3×10¹⁸ | −0.555 | +658 | +668 | +648 | +657 | +664 | 6.50×10¹⁴ |
| 900 | 10¹⁹ | −0.462 | +554 | +564 | +545 | +553 | +560 | 2.16×10¹⁵ |
| 900 | 3×10¹⁹ | −0.376 | +459 | +469 | +450 | +458 | +465 | 6.46×10¹⁵ |
| 900 | 10²⁰ | −0.282 | +355 | +365 | +345 | +353 | +360 | 2.13×10¹⁶ |
| 900 | 3×10²⁰ | −0.194 | +258 | +268 | +248 | +256 | +263 | 6.14×10¹⁶ |
| 900 | 10²¹ | −0.091 | +147 | +157 | +136 | +145 | +151 | 1.78×10¹⁷ |

With four different tenths of the k-points left out of the fit, the mean S at 300 K and 10¹⁹ holes per cm³ is +524.2, +523.4, +524.0 and +524.5.

With electrons, which are too heavy for band transport, so that these are formal values, BoltzTraP2's sums give the following, with S in μV/K:

| T (K) | Net doping per cm³ | Fermi level into the band (eV) | S xx | S yy | S zz | Mean S | Mean S in the second model | σ/τ (S/(m s)) |
| --- | --- | --- | --- | --- | --- | --- | --- | --- |
| 300 | 10¹⁷ | −0.212 | −864 | −913 | −830 | −861 | −845 | 7.53×10¹⁴ |
| 300 | 3×10¹⁷ | −0.184 | −769 | −818 | −735 | −767 | −751 | 2.26×10¹⁵ |
| 300 | 10¹⁸ | −0.153 | −665 | −714 | −631 | −663 | −647 | 7.52×10¹⁵ |
| 300 | 3×10¹⁸ | −0.124 | −570 | −619 | −536 | −568 | −552 | 2.26×10¹⁶ |
| 300 | 10¹⁹ | −0.093 | −467 | −516 | −432 | −465 | −448 | 7.51×10¹⁶ |
| 300 | 3×10¹⁹ | −0.064 | −372 | −421 | −337 | −370 | −354 | 2.24×10¹⁷ |
| 300 | 10²⁰ | −0.030 | −267 | −318 | −231 | −265 | −251 | 7.33×10¹⁷ |
| 300 | 3×10²⁰ | +0.004 | −171 | −224 | −130 | −169 | −157 | 2.08×10¹⁸ |
| 300 | 10²¹ | +0.058 | −57 | −116 | −2 | −57 | −59 | 5.40×10¹⁸ |
| 600 | 10¹⁷ | −0.464 | −885 | −926 | −855 | −885 | −884 | 5.07×10¹⁴ |
| 600 | 3×10¹⁷ | −0.408 | −791 | −832 | −761 | −790 | −789 | 1.52×10¹⁵ |
| 600 | 10¹⁸ | −0.345 | −687 | −728 | −657 | −687 | −685 | 5.07×10¹⁵ |
| 600 | 3×10¹⁸ | −0.288 | −592 | −633 | −562 | −592 | −591 | 1.52×10¹⁶ |
| 600 | 10¹⁹ | −0.226 | −488 | −529 | −458 | −488 | −487 | 5.06×10¹⁶ |
| 600 | 3×10¹⁹ | −0.169 | −393 | −434 | −363 | −393 | −392 | 1.51×10¹⁷ |
| 600 | 10²⁰ | −0.104 | −288 | −329 | −257 | −288 | −287 | 4.93×10¹⁷ |
| 600 | 3×10²⁰ | −0.041 | −188 | −229 | −157 | −189 | −190 | 1.39×10¹⁸ |
| 600 | 10²¹ | +0.046 | −64 | −104 | −32 | −65 | −73 | 3.58×10¹⁸ |
| 900 | 10¹⁷ | −0.725 | −890 | −921 | −880 | −892 | −895 | 3.70×10¹⁴ |
| 900 | 3×10¹⁷ | −0.640 | −796 | −827 | −786 | −797 | −800 | 1.11×10¹⁵ |
| 900 | 10¹⁸ | −0.547 | −692 | −723 | −682 | −694 | −696 | 3.70×10¹⁵ |
| 900 | 3×10¹⁸ | −0.462 | −597 | −628 | −587 | −599 | −601 | 1.11×10¹⁶ |
| 900 | 10¹⁹ | −0.368 | −493 | −524 | −483 | −495 | −498 | 3.69×10¹⁶ |
| 900 | 3×10¹⁹ | −0.282 | −398 | −429 | −388 | −400 | −403 | 1.10×10¹⁷ |
| 900 | 10²⁰ | −0.186 | −293 | −324 | −284 | −294 | −297 | 3.59×10¹⁷ |
| 900 | 3×10²⁰ | −0.094 | −193 | −224 | −186 | −195 | −199 | 1.01×10¹⁸ |
| 900 | 10²¹ | +0.028 | −67 | −98 | −79 | −71 | −78 | 2.60×10¹⁸ |

With four different tenths of the k-points left out of the fit, the mean S at 300 K and 10¹⁹ electrons per cm³ is −464.1, −464.3, −464.4 and −464.4.

### Limits

The error bar on a Seebeck coefficient from the bands alone is its largest change when a tenth of the k-points is left out of the fit. That covers the sampling alone, and not the functional or the model. Spin–orbit coupling is left out of S2, though heavy elements make up much of a band edge in the run that relaxed the cell, so that side's mass is uncertain. No power factor is given for holes. The holes' conductivity mass is over 3 electron masses, so they would go only about an atomic spacing between collisions, and band transport doesn't describe them. No power factor is given for electrons. The electrons' conductivity mass is over 3 electron masses, so they would go only about an atomic spacing between collisions, and band transport doesn't describe them. The holes are so heavy that they may hop, and the Seebeck coefficient of a band then doesn't apply. The electrons are so heavy that they may hop, and the Seebeck coefficient of a band then doesn't apply. The bands are taken as rigid, and as they are at 0 K. Whether the crystal can be doped so far, or survives these temperatures, isn't decided here.
